# The search for the structures of GdTlSnS4

The nominal charges in GdTlSnS4 are Gd +3, Tl +1, Sn +4 and S -2. A search relaxed 34127 starts, in cells of up to 63 atoms, and found 3299 distinct states, numbered from the lowest. These energies come from a learned interatomic potential, not from DFT, and are for static structures at zero pressure. They are in meV per atom above the lowest state. A structure is given by its space group, its conventional cell in Å and degrees, and one atom of each site, with its Wyckoff position and fractional coordinates. Wave vectors and meshes refer to the primitive cell that was calculated, which isn't always the one printed. An atom's neighbours are those within 1.2 times the distance of its nearest, with each distance scaled by the two atoms' covalent radii, and any within the sum of those radii.

## The course of the search

Of the states, 5 lie within 5 meV/atom of the lowest, 22 within 10, 140 within 25, 706 within 50 and 2076 within 100. After the first search, 3 more lineages each began from starts of their own, and then all were merged. Before the merger the first search ended at +19.1 meV/atom, and the others at +35.9, +19.2 and 0.0. No start reached the lowest state directly: it came from changing or reordering another, so a lower state may well exist. Within 50 meV/atom of it, starts reached 706 states, 482 of them only once and 33 twice. By the Chao1 estimate about 3409 more in that range were missed.

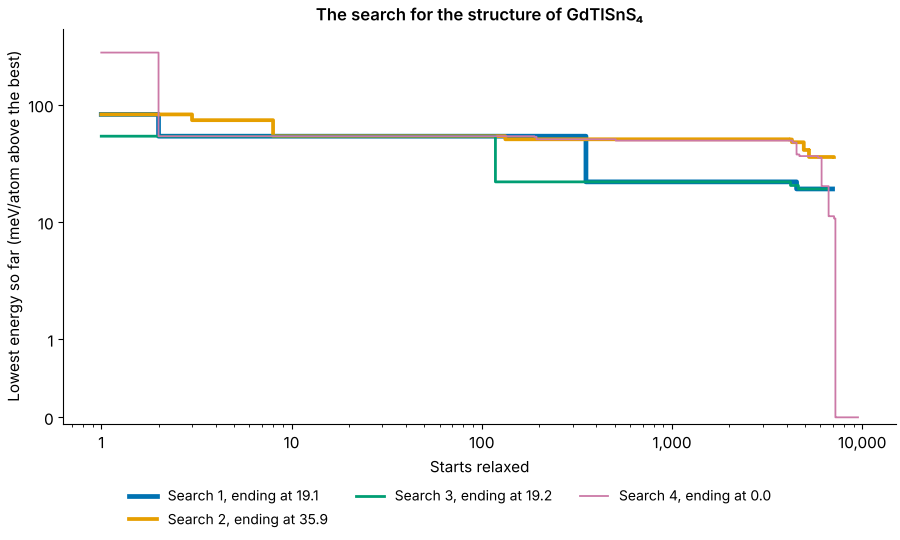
The lowest energy against the number of starts in 4 independent searches, which ended at 19.1, 35.9, 19.2 and 0.0 meV/atom above the lowest state. They were then merged, and 3,960 more starts, not shown, found nothing lower. The energy axis is linear up to 1 meV/atom and logarithmic above.

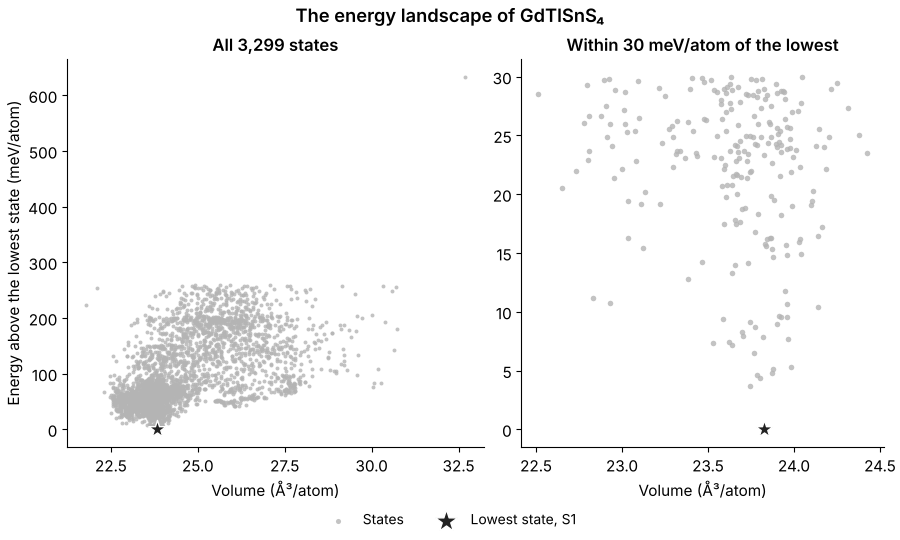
The energy and volume of the 3,299 states that the search relaxed fully, of which 227 lie within 30 meV/atom of the lowest. The lowest, S1, has space group P1 and 23.83 Å³/atom. Only the lower starts were followed to the end, so high states are under-counted.

## The low-lying structures

S1, with 28 atoms in the cell that was calculated:
P1; a 3.781, b 11.138, c 15.844, α 90.0, β 90.0, γ 90.0
Gd 0.469 0.431 0.407
Gd 0.469 0.931 0.105
Gd 0.469 0.271 0.171
Gd 0.469 0.771 0.341
Tl 0.470 0.472 0.924
Tl 0.468 0.971 0.588
Tl 0.470 0.264 0.692
Tl 0.467 0.765 0.820
Sn 0.969 0.553 0.631
Sn 0.969 0.098 0.374
Sn 0.968 0.054 0.881
Sn 0.969 0.598 0.138
S 0.969 0.896 0.438
S 0.468 0.190 0.893
S 0.969 0.384 0.540
S 0.970 0.396 0.074
S 0.969 0.613 0.408
S 0.969 0.806 0.209
S 0.969 0.885 0.973
S 0.469 0.181 0.464
S 0.469 0.038 0.272
S 0.469 0.538 0.240
S 0.967 0.952 0.750
S 0.469 0.681 0.048
S 0.970 0.451 0.762
S 0.969 0.306 0.303
S 0.469 0.690 0.619
S 0.969 0.114 0.104
Gd has 8 S at 2.78–3.17 Å; Tl has 5 or 6 S at 3.02–3.35 Å; Sn has 4 or 6 S at 2.37–2.57 Å.
Volume 23.83 Å³/atom. Energy 0.0 meV/atom.
By those neighbours, the Gd polyhedra share corners and faces with one another and form sheets; the Tl polyhedra share corners, edges and faces with one another and form chains; the Sn polyhedra share corners and edges with one another and form chains. All the bonds between cations and anions together form a three-dimensional network.

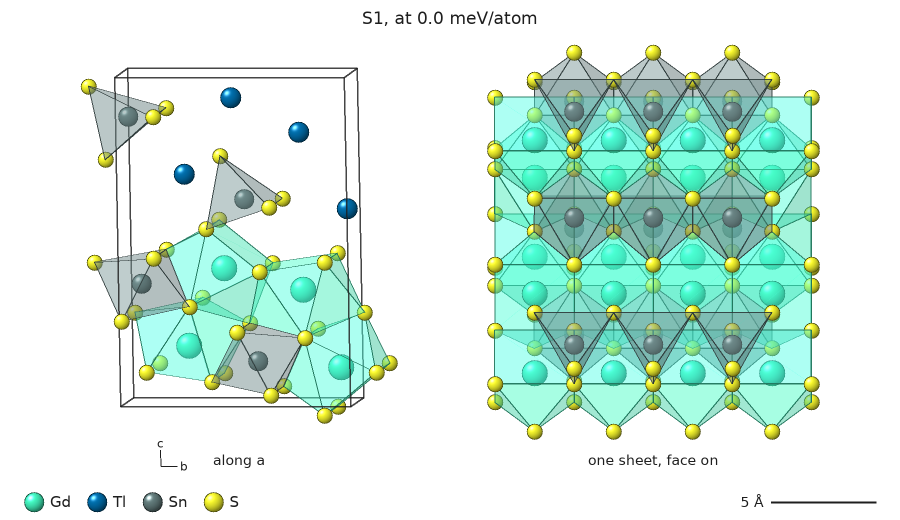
S1, at 0.0 meV/atom, seen along a (left) and as one sheet, face on (right), with its conventional cell outlined. Polyhedra are drawn round Gd and Sn, and the bonds of Tl are left out.

S3, with 56 atoms in the cell that was calculated:
P1; a 3.783, b 11.159, c 31.577, α 89.1, β 90.0, γ 90.0
Gd 0.468 0.568 0.298
Gd 0.467 0.062 0.450
Gd 0.468 0.723 0.417
Gd 0.468 0.228 0.332
Gd 0.466 0.553 0.800
Gd 0.465 0.046 0.950
Gd 0.466 0.706 0.919
Gd 0.466 0.211 0.833
Tl 0.997 0.234 0.091
Tl 0.467 0.041 0.210
Tl 0.468 0.756 0.159
Tl 0.470 0.503 0.046
Tl 0.467 0.219 0.593
Tl 0.466 0.016 0.710
Tl 0.467 0.726 0.657
Tl 0.467 0.517 0.541
Sn 0.971 0.459 0.183
Sn 0.968 0.900 0.315
Sn 0.964 0.914 0.061
Sn 0.967 0.396 0.433
Sn 0.967 0.435 0.687
Sn 0.966 0.885 0.816
Sn 0.967 0.934 0.562
Sn 0.965 0.380 0.936
S 0.968 0.105 0.284
S 0.465 0.780 0.053
S 0.969 0.617 0.232
S 0.967 0.596 0.465
S 0.968 0.386 0.298
S 0.967 0.190 0.398
S 0.964 0.085 0.016
S 0.468 0.822 0.270
S 0.468 0.958 0.366
S 0.468 0.457 0.382
S 0.965 0.005 0.128
S 0.467 0.311 0.478
S 0.969 0.574 0.120
S 0.968 0.691 0.350
S 0.471 0.320 0.186
S 0.967 0.879 0.450
S 0.966 0.088 0.784
S 0.467 0.798 0.555
S 0.966 0.601 0.734
S 0.966 0.581 0.968
S 0.966 0.370 0.800
S 0.965 0.175 0.899
S 0.967 0.105 0.516
S 0.466 0.804 0.771
S 0.466 0.943 0.867
S 0.466 0.443 0.885
S 0.967 0.031 0.628
S 0.465 0.293 0.980
S 0.967 0.540 0.622
S 0.966 0.676 0.852
S 0.467 0.299 0.694
S 0.965 0.864 0.951
Gd has 8 S at 2.78–3.19 Å; Tl has 2 to 8 S at 2.81–3.59 Å (uncounted ones from 3.65); Sn has 4 or 6 S at 2.35–2.58 Å.
Volume 23.80 Å³/atom. Energy +4.4 meV/atom.
By those neighbours, the Gd polyhedra share corners and faces with one another and form sheets; the Tl polyhedra share corners, edges and faces with one another and form chains; the Sn polyhedra share corners and edges with one another and form chains. All the bonds between cations and anions together form a three-dimensional network.

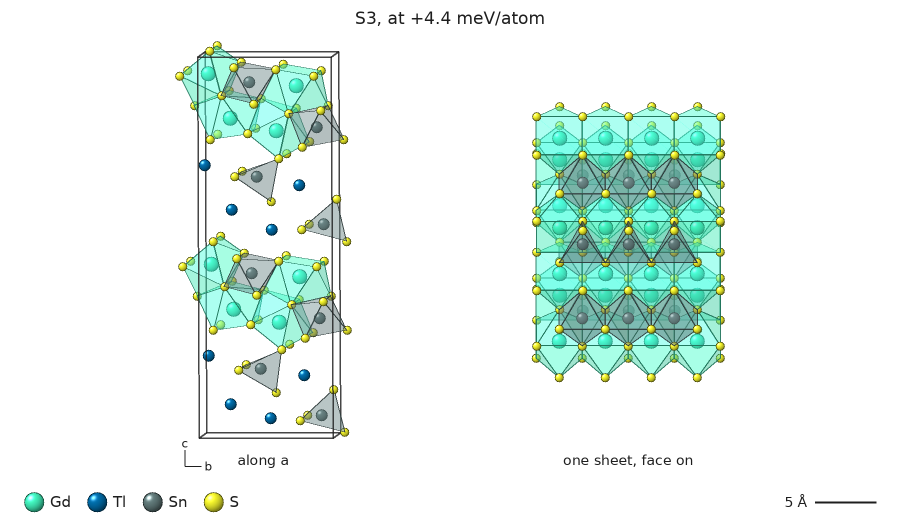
S3, at +4.4 meV/atom, seen along a (left) and as one sheet, face on (right), with its conventional cell outlined. Polyhedra are drawn round Gd and Sn, and the bonds of Tl are left out.

S4, with 56 atoms in the cell that was calculated:
P1; a 3.782, b 11.125, c 31.656, α 90.4, β 90.0, γ 90.0
Gd 0.512 0.576 0.078
Gd 0.508 0.064 0.422
Gd 0.508 0.724 0.456
Gd 0.512 0.239 0.040
Gd 0.508 0.568 0.575
Gd 0.512 0.072 0.924
Gd 0.512 0.733 0.958
Gd 0.508 0.226 0.541
Tl 0.010 0.453 0.331
Tl 0.512 0.083 0.162
Tl 0.512 0.802 0.207
Tl 0.512 0.205 0.273
Tl 0.511 0.531 0.834
Tl 0.509 0.029 0.665
Tl 0.509 0.737 0.717
Tl 0.510 0.237 0.781
Sn 0.012 0.474 0.199
Sn 0.013 0.907 0.059
Sn 0.010 0.915 0.317
Sn 0.008 0.399 0.441
Sn 0.009 0.448 0.687
Sn 0.008 0.901 0.558
Sn 0.011 0.949 0.812
Sn 0.012 0.406 0.941
S 0.012 0.114 0.088
S 0.510 0.781 0.326
S 0.012 0.621 0.145
S 0.008 0.599 0.408
S 0.012 0.394 0.076
S 0.008 0.192 0.474
S 0.009 0.100 0.356
S 0.512 0.829 0.105
S 0.513 0.964 0.008
S 0.508 0.457 0.491
S 0.011 0.995 0.248
S 0.509 0.317 0.393
S 0.512 0.535 0.245
S 0.012 0.698 0.025
S 0.012 0.265 0.197
S 0.008 0.882 0.425
S 0.008 0.104 0.590
S 0.511 0.812 0.818
S 0.008 0.616 0.641
S 0.012 0.609 0.909
S 0.008 0.385 0.575
S 0.012 0.199 0.975
S 0.012 0.118 0.858
S 0.508 0.819 0.603
S 0.508 0.962 0.507
S 0.512 0.468 0.992
S 0.010 0.049 0.746
S 0.512 0.323 0.896
S 0.010 0.552 0.753
S 0.008 0.692 0.523
S 0.509 0.311 0.681
S 0.012 0.889 0.924
Gd has 8 S at 2.77–3.22 Å; Tl has 5 to 7 S at 2.93–3.46 Å; Sn has 4 or 6 S at 2.32–2.59 Å.
Volume 23.78 Å³/atom. Energy +4.6 meV/atom.
By those neighbours, the Gd polyhedra share corners and faces with one another and form sheets; the Tl polyhedra share corners, edges and faces with one another and form chains; the Sn polyhedra share corners and edges with one another and form chains. All the bonds between cations and anions together form a three-dimensional network.

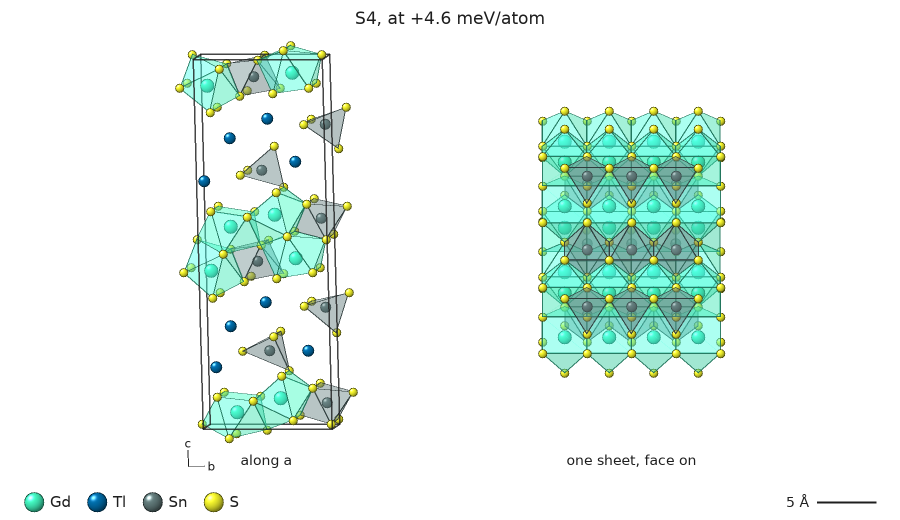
S4, at +4.6 meV/atom, seen along a (left) and as one sheet, face on (right), with its conventional cell outlined. Polyhedra are drawn round Gd and Sn, and the bonds of Tl are left out.

S5, with 56 atoms in the cell that was calculated:
P1; a 3.781, b 11.115, c 31.809, α 89.5, β 90.0, γ 90.0
Gd 0.470 0.427 0.704
Gd 0.470 0.930 0.553
Gd 0.470 0.272 0.586
Gd 0.470 0.769 0.671
Gd 0.470 0.418 0.203
Gd 0.470 0.921 0.052
Gd 0.470 0.261 0.085
Gd 0.470 0.758 0.169
Tl 0.472 0.464 0.962
Tl 0.472 0.967 0.794
Tl 0.472 0.258 0.846
Tl 0.472 0.759 0.910
Tl 0.971 0.553 0.460
Tl 0.470 0.953 0.291
Tl 0.465 0.237 0.345
Tl 0.470 0.789 0.407
Sn 0.971 0.548 0.816
Sn 0.970 0.096 0.687
Sn 0.971 0.046 0.941
Sn 0.970 0.596 0.572
Sn 0.967 0.531 0.316
Sn 0.970 0.085 0.186
Sn 0.969 0.069 0.444
Sn 0.971 0.588 0.069
S 0.971 0.893 0.720
S 0.471 0.183 0.947
S 0.971 0.380 0.770
S 0.970 0.397 0.538
S 0.970 0.611 0.705
S 0.970 0.804 0.605
S 0.971 0.876 0.986
S 0.470 0.177 0.732
S 0.470 0.035 0.637
S 0.470 0.538 0.622
S 0.972 0.947 0.875
S 0.470 0.681 0.525
S 0.972 0.444 0.881
S 0.970 0.304 0.652
S 0.471 0.685 0.810
S 0.970 0.114 0.553
S 0.970 0.882 0.218
S 0.469 0.205 0.449
S 0.970 0.369 0.268
S 0.971 0.386 0.037
S 0.970 0.601 0.203
S 0.970 0.794 0.104
S 0.970 0.890 0.486
S 0.470 0.165 0.231
S 0.470 0.025 0.136
S 0.471 0.526 0.119
S 0.970 0.972 0.377
S 0.471 0.672 0.024
S 0.964 0.418 0.379
S 0.970 0.293 0.151
S 0.467 0.669 0.311
S 0.970 0.104 0.052
Gd has 8 S at 2.78–3.18 Å; Tl has 4 to 6 S at 2.93–3.42 Å; Sn has 4 or 6 S at 2.35–2.57 Å.
Volume 23.87 Å³/atom. Energy +4.8 meV/atom.
By those neighbours, the Gd polyhedra share corners and faces with one another and form sheets; the Tl polyhedra share corners, edges and faces with one another and form chains; the Sn polyhedra share corners and edges with one another and form chains. All the bonds between cations and anions together form a three-dimensional network.

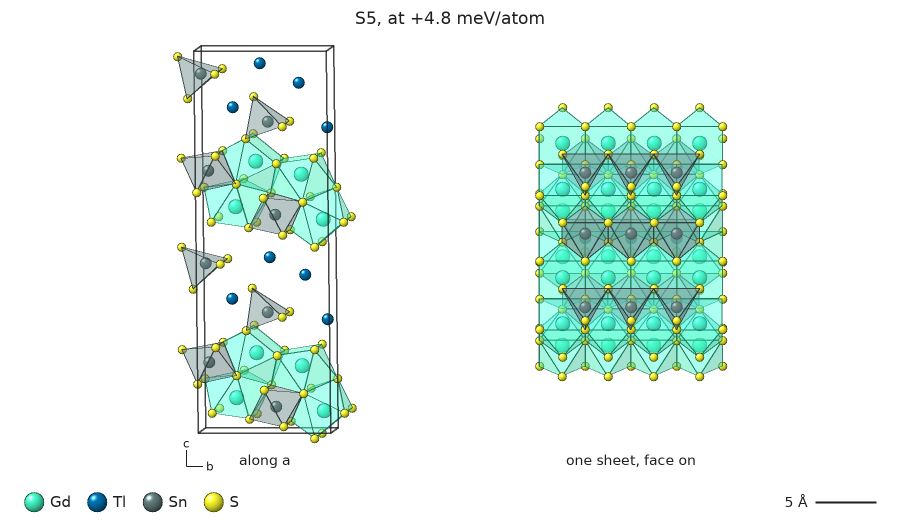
S5, at +4.8 meV/atom, seen along a (left) and as one sheet, face on (right), with its conventional cell outlined. Polyhedra are drawn round Gd and Sn, and the bonds of Tl are left out.

S6, with 56 atoms in the cell that was calculated:
Pm; a 15.913, b 3.781, c 22.228, α 90.0, β 90.7, γ 90.0
Gd 1b 0.599 0.500 0.782
Gd 1b 0.899 0.500 0.533
Gd 1b 0.835 0.500 0.864
Gd 1b 0.663 0.500 0.611
Gd 1b 0.598 0.500 0.281
Gd 1b 0.901 0.500 0.034
Gd 1b 0.832 0.500 0.363
Gd 1b 0.665 0.500 0.112
Tl 1b 0.075 0.500 0.766
Tl 1b 0.413 0.500 0.507
Tl 1b 0.305 0.500 0.856
Tl 1b 0.183 0.500 0.622
Tl 1b 0.079 0.500 0.266
Tl 1b 0.185 0.500 0.125
Tl 1b 0.314 0.500 0.355
Tl 1a 0.416 0.000 0.971
Sn 1a 0.379 0.000 0.718
Sn 1a 0.637 0.000 0.949
Sn 1a 0.126 0.000 0.978
Sn 1a 0.865 0.000 0.699
Sn 1a 0.379 0.000 0.211
Sn 1a 0.630 0.000 0.448
Sn 1a 0.126 0.000 0.476
Sn 1a 0.866 0.000 0.200
S 1a 0.565 0.000 0.548
S 1b 0.114 0.500 0.908
S 1a 0.466 0.000 0.805
S 1a 0.931 0.000 0.801
S 1a 0.596 0.000 0.690
S 1a 0.795 0.000 0.595
S 1a 0.032 0.000 0.557
S 1b 0.545 0.500 0.907
S 1b 0.737 0.500 0.978
S 1b 0.765 0.500 0.729
S 1a 0.255 0.000 0.530
S 1b 0.956 0.500 0.659
S 1a 0.245 0.000 0.764
S 1a 0.703 0.000 0.845
S 1b 0.389 0.500 0.649
S 1a 0.903 0.000 0.942
S 1a 0.571 0.000 0.049
S 1b 0.114 0.500 0.407
S 1a 0.465 0.000 0.300
S 1a 0.931 0.000 0.302
S 1a 0.599 0.000 0.190
S 1a 0.797 0.000 0.096
S 1a 0.031 0.000 0.059
S 1b 0.540 0.500 0.405
S 1b 0.731 0.500 0.479
S 1b 0.766 0.500 0.230
S 1a 0.252 0.000 0.034
S 1b 0.957 0.500 0.161
S 1a 0.247 0.000 0.261
S 1a 0.701 0.000 0.345
S 1b 0.391 0.500 0.143
S 1a 0.899 0.000 0.443
Gd has 8 S at 2.77–3.20 Å; Tl has 4 to 6 S at 2.94–3.41 Å; Sn has 4 or 6 S at 2.35–2.57 Å.
Volume 23.88 Å³/atom. Energy +5.1 meV/atom.
By those neighbours, the Gd polyhedra share corners and faces with one another and form sheets; the Tl polyhedra share corners, edges and faces with one another and form chains; the Sn polyhedra share corners and edges with one another and form chains. All the bonds between cations and anions together form a three-dimensional network.

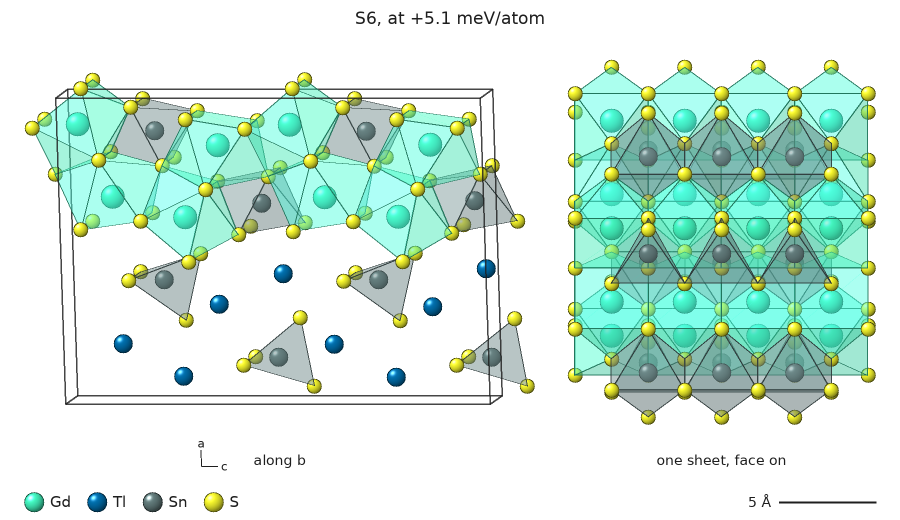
S6, at +5.1 meV/atom, seen along b (left) and as one sheet, face on (right), with its conventional cell outlined. Polyhedra are drawn round Gd and Sn, and the bonds of Tl are left out.

S7, with 56 atoms in the cell that was calculated:
P1; a 3.779, b 11.160, c 31.853, α 90.8, β 90.2, γ 90.0
Gd 0.998 0.405 0.925
Gd 0.023 0.937 0.575
Gd 0.023 0.273 0.541
Gd 0.000 0.743 0.961
Gd 0.019 0.431 0.424
Gd 0.004 0.912 0.077
Gd 0.002 0.250 0.043
Gd 0.020 0.773 0.457
Tl 0.034 0.475 0.658
Tl 0.999 0.895 0.840
Tl 0.005 0.177 0.797
Tl 0.002 0.771 0.727
Tl 0.008 0.454 0.166
Tl 0.015 0.968 0.334
Tl 0.013 0.261 0.282
Tl 0.011 0.750 0.218
Sn 0.491 0.506 0.805
Sn 0.498 0.074 0.943
Sn 0.516 0.064 0.686
Sn 0.523 0.606 0.557
Sn 0.514 0.549 0.313
Sn 0.519 0.098 0.440
Sn 0.509 0.038 0.189
Sn 0.503 0.577 0.060
S 0.499 0.867 0.914
S 0.016 0.198 0.678
S 0.496 0.360 0.858
S 0.526 0.403 0.589
S 0.498 0.587 0.926
S 0.522 0.811 0.523
S 0.524 0.892 0.641
S 0.997 0.151 0.898
S 0.000 0.018 0.994
S 0.022 0.541 0.507
S 0.507 0.981 0.754
S 0.024 0.686 0.602
S 0.989 0.442 0.761
S 0.500 0.283 0.977
S 0.497 0.715 0.804
S 0.523 0.119 0.574
S 0.518 0.895 0.408
S 0.009 0.174 0.182
S 0.517 0.382 0.358
S 0.504 0.376 0.092
S 0.519 0.613 0.423
S 0.502 0.784 0.026
S 0.506 0.868 0.143
S 0.018 0.180 0.396
S 0.021 0.041 0.491
S 0.001 0.515 0.010
S 0.512 0.938 0.254
S 0.005 0.662 0.105
S 0.511 0.446 0.247
S 0.521 0.307 0.475
S 0.015 0.686 0.319
S 0.504 0.095 0.077
Gd has 8 S at 2.77–3.23 Å; Tl has 5 to 7 S at 2.98–3.80 Å (uncounted ones from 3.72); Sn has 4 or 6 S at 2.33–2.57 Å.
Volume 23.98 Å³/atom. Energy +5.3 meV/atom.
By those neighbours, the Gd polyhedra share corners and faces with one another and form sheets; the Tl polyhedra share corners, edges and faces with one another and form chains; the Sn polyhedra share corners and edges with one another and form chains. All the bonds between cations and anions together form a three-dimensional network.

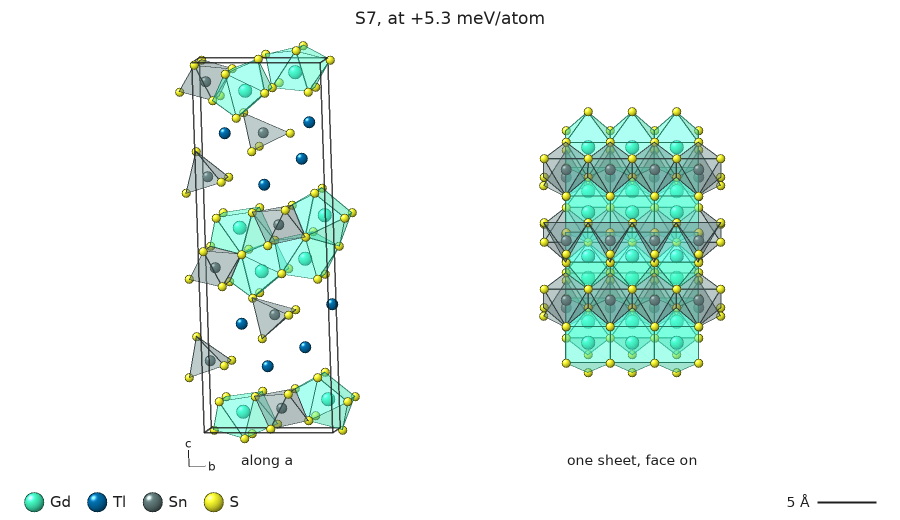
S7, at +5.3 meV/atom, seen along a (left) and as one sheet, face on (right), with its conventional cell outlined. Polyhedra are drawn round Gd and Sn, and the bonds of Tl are left out.

S8, with 56 atoms in the cell that was calculated:
Pm; a 15.785, b 3.785, c 22.283, α 90.0, β 91.3, γ 90.0
Gd 1b 0.593 0.500 0.780
Gd 1b 0.896 0.500 0.535
Gd 1b 0.830 0.500 0.864
Gd 1b 0.657 0.500 0.610
Gd 1b 0.598 0.500 0.279
Gd 1b 0.906 0.500 0.034
Gd 1b 0.829 0.500 0.365
Gd 1b 0.666 0.500 0.110
Tl 1b 0.072 0.500 0.779
Tl 1b 0.400 0.500 0.505
Tl 1b 0.288 0.500 0.850
Tl 1b 0.176 0.500 0.634
Tl 1b 0.070 0.500 0.280
Tl 1b 0.164 0.500 0.143
Tl 1b 0.315 0.500 0.347
Tl 1a 0.411 0.000 0.967
Sn 1a 0.379 0.000 0.711
Sn 1a 0.634 0.000 0.949
Sn 1a 0.148 0.000 0.981
Sn 1a 0.861 0.000 0.700
Sn 1a 0.380 0.000 0.204
Sn 1a 0.624 0.000 0.446
Sn 1a 0.129 0.000 0.483
Sn 1a 0.867 0.000 0.199
S 1a 0.560 0.000 0.546
S 1a 0.139 0.000 0.878
S 1a 0.462 0.000 0.801
S 1a 0.923 0.000 0.803
S 1a 0.593 0.000 0.689
S 1a 0.790 0.000 0.595
S 1a 0.028 0.000 0.561
S 1b 0.538 0.500 0.907
S 1b 0.735 0.500 0.979
S 1b 0.760 0.500 0.729
S 1a 0.257 0.000 0.538
S 1b 0.952 0.500 0.661
S 1a 0.240 0.000 0.747
S 1a 0.697 0.000 0.846
S 1b 0.398 0.500 0.644
S 1a 0.903 0.000 0.943
S 1a 0.568 0.000 0.047
S 1b 0.118 0.500 0.414
S 1a 0.462 0.000 0.295
S 1a 0.928 0.000 0.303
S 1a 0.599 0.000 0.188
S 1a 0.801 0.000 0.095
S 1a 0.042 0.000 0.057
S 1b 0.536 0.500 0.401
S 1b 0.727 0.500 0.477
S 1b 0.767 0.500 0.228
S 1b 0.239 0.500 0.013
S 1b 0.961 0.500 0.162
S 1a 0.244 0.000 0.249
S 1a 0.698 0.000 0.344
S 1b 0.394 0.500 0.136
S 1a 0.897 0.000 0.443
Gd has 8 S at 2.76–3.19 Å; Tl has 5 to 8 S at 2.98–3.66 Å (uncounted ones from 3.74); Sn has 4 or 6 S at 2.31–2.60 Å.
Volume 23.77 Å³/atom. Energy +6.5 meV/atom.
By those neighbours, the Gd polyhedra share corners and faces with one another and form sheets; the Tl polyhedra share corners, edges and faces with one another and form chains; the Sn polyhedra share corners and edges with one another and form chains. All the bonds between cations and anions together form a three-dimensional network.

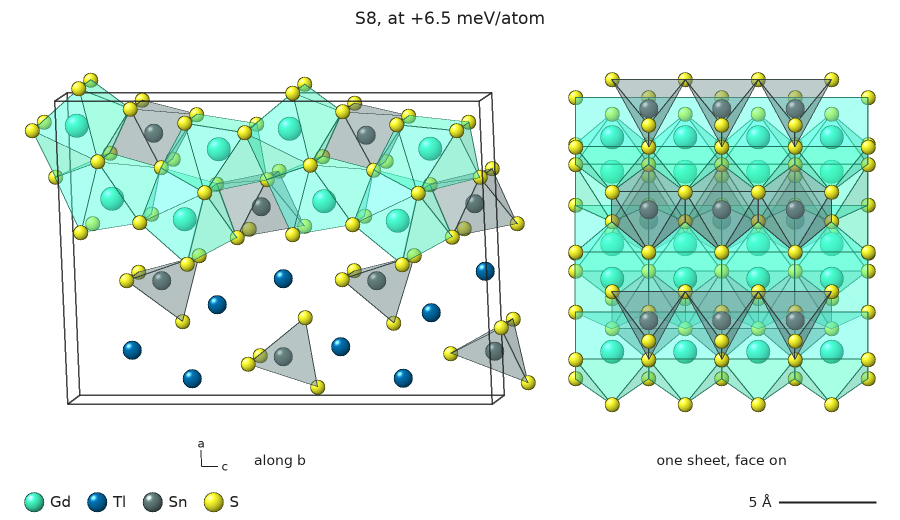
S8, at +6.5 meV/atom, seen along b (left) and as one sheet, face on (right), with its conventional cell outlined. Polyhedra are drawn round Gd and Sn, and the bonds of Tl are left out.

S9, with 28 atoms in the cell that was calculated:
Pmc21; a 3.807, b 15.576, c 11.161, α 90.0, β 90.0, γ 90.0
Gd 2a 0.000 0.845 0.586
Gd 2a 0.000 0.085 0.746
Tl 2a 0.000 0.333 0.544
Tl 2a 0.000 0.549 0.753
Sn 2b 0.500 0.632 0.443
Sn 2b 0.500 0.880 0.918
S 2b 0.500 0.818 0.121
S 2a 0.000 0.335 0.815
S 2b 0.500 0.707 0.628
S 2b 0.500 0.850 0.406
S 2b 0.500 0.049 0.210
S 2a 0.000 0.788 0.834
S 2a 0.000 0.983 0.977
S 2b 0.500 0.518 0.974
Gd has 8 S at 2.77–3.18 Å; Tl has 5 or 6 S at 3.01–3.41 Å; Sn has 4 or 6 S at 2.36–2.57 Å.
Volume 23.64 Å³/atom. Energy +7.2 meV/atom.
By those neighbours, the Gd polyhedra share corners and faces with one another and form sheets; the Tl polyhedra share corners and edges with one another and form sheets; the Sn polyhedra share corners and edges with one another and form chains. All the bonds between cations and anions together form a three-dimensional network.

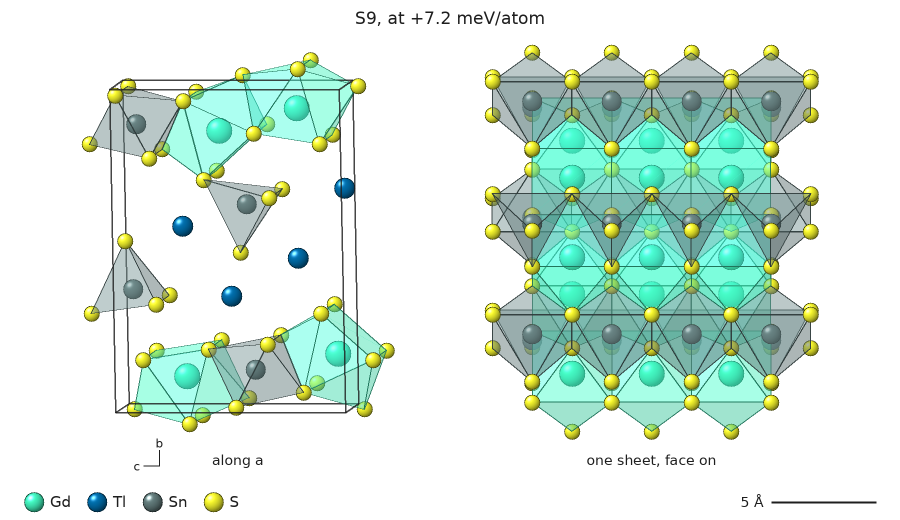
S9, at +7.2 meV/atom, seen along a (left) and as one sheet, face on (right), with its conventional cell outlined. Polyhedra are drawn round Gd and Sn, and the bonds of Tl are left out.

S10, with 28 atoms in the cell that was calculated:
Pm; a 11.182, b 3.815, c 15.443, α 90.0, β 90.0, γ 90.0
Gd 1a 0.604 0.000 0.847
Gd 1a 0.104 0.000 0.157
Gd 1a 0.763 0.000 0.089
Gd 1a 0.263 0.000 0.915
Tl 1a 0.557 0.000 0.340
Tl 1a 0.057 0.000 0.665
Tl 1a 0.756 0.000 0.545
Tl 1a 0.255 0.000 0.459
Sn 1b 0.453 0.500 0.637
Sn 1b 0.935 0.500 0.881
Sn 1b 0.953 0.500 0.367
Sn 1b 0.435 0.500 0.123
S 1b 0.138 0.500 0.817
S 1a 0.829 0.000 0.329
S 1b 0.643 0.500 0.706
S 1b 0.638 0.500 0.187
S 1b 0.424 0.500 0.854
S 1b 0.229 0.500 0.051
S 1b 0.143 0.500 0.297
S 1a 0.851 0.000 0.788
S 1a 0.996 0.000 0.984
S 1a 0.496 0.000 0.020
S 1b 0.970 0.500 0.520
S 1a 0.351 0.000 0.216
S 1b 0.469 0.500 0.484
S 1b 0.729 0.500 0.953
S 1a 0.329 0.000 0.675
S 1b 0.924 0.500 0.150
Gd has 8 S at 2.77–3.17 Å; Tl has 5 or 6 S at 2.99–3.44 Å; Sn has 4 or 6 S at 2.36–2.57 Å.
Volume 23.53 Å³/atom. Energy +7.3 meV/atom.
By those neighbours, the Gd polyhedra share corners and faces with one another and form sheets; the Tl polyhedra share corners and edges with one another and form sheets; the Sn polyhedra share corners and edges with one another and form chains. All the bonds between cations and anions together form a three-dimensional network.

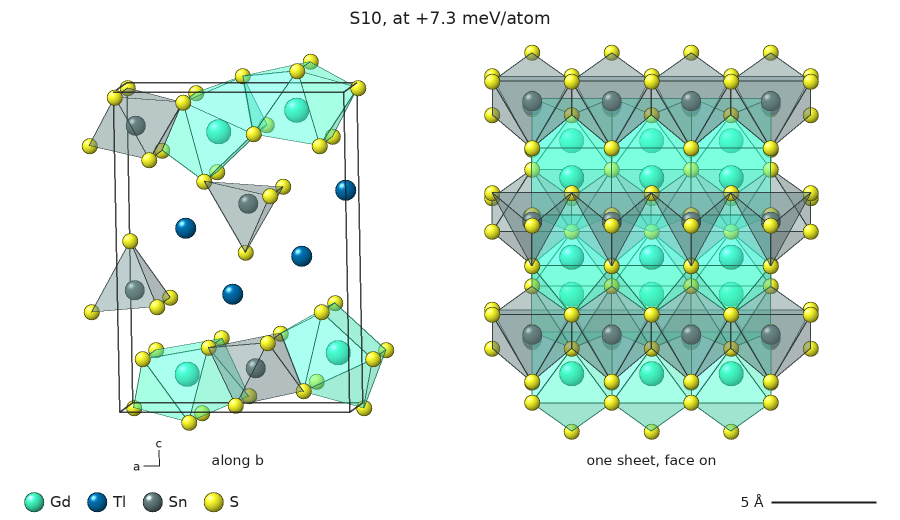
S10, at +7.3 meV/atom, seen along b (left) and as one sheet, face on (right), with its conventional cell outlined. Polyhedra are drawn round Gd and Sn, and the bonds of Tl are left out.

S11, with 56 atoms in the cell that was calculated:
Pm; a 15.757, b 3.763, c 22.315, α 90.0, β 90.5, γ 90.0
Gd 1b 0.421 0.500 0.791
Gd 1b 0.104 0.500 0.542
Gd 1b 0.180 0.500 0.869
Gd 1b 0.344 0.500 0.623
Gd 1b 0.405 0.500 0.292
Gd 1b 0.110 0.500 0.038
Gd 1b 0.166 0.500 0.369
Gd 1b 0.342 0.500 0.122
Tl 1a 0.919 0.000 0.740
Tl 1b 0.584 0.500 0.524
Tl 1b 0.678 0.500 0.889
Tl 1b 0.807 0.500 0.610
Tl 1b 0.916 0.500 0.263
Tl 1b 0.587 0.500 0.031
Tl 1b 0.691 0.500 0.385
Tl 1b 0.824 0.500 0.106
Sn 1a 0.652 0.000 0.728
Sn 1a 0.382 0.000 0.957
Sn 1a 0.892 0.000 0.964
Sn 1a 0.144 0.000 0.708
Sn 1a 0.636 0.000 0.237
Sn 1a 0.370 0.000 0.457
Sn 1a 0.889 0.000 0.473
Sn 1a 0.136 0.000 0.205
S 1a 0.437 0.000 0.558
S 1b 0.907 0.500 0.896
S 1a 0.556 0.000 0.812
S 1a 0.081 0.000 0.809
S 1a 0.414 0.000 0.701
S 1a 0.209 0.000 0.604
S 1a 0.971 0.000 0.563
S 1b 0.475 0.500 0.918
S 1b 0.280 0.500 0.987
S 1b 0.247 0.500 0.737
S 1a 0.751 0.000 0.515
S 1b 0.048 0.500 0.668
S 1b 0.753 0.500 0.766
S 1a 0.315 0.000 0.853
S 1b 0.608 0.500 0.658
S 1a 0.113 0.000 0.947
S 1a 0.442 0.000 0.060
S 1b 0.900 0.500 0.405
S 1a 0.539 0.000 0.317
S 1a 0.070 0.000 0.305
S 1a 0.409 0.000 0.201
S 1a 0.211 0.000 0.102
S 1a 0.974 0.000 0.054
S 1b 0.460 0.500 0.417
S 1b 0.269 0.500 0.487
S 1b 0.238 0.500 0.235
S 1a 0.756 0.000 0.010
S 1b 0.047 0.500 0.160
S 1a 0.765 0.000 0.292
S 1a 0.299 0.000 0.353
S 1b 0.626 0.500 0.168
S 1a 0.100 0.000 0.449
Gd has 8 S at 2.76–3.23 Å; Tl has 5 to 7 S at 2.96–3.58 Å (uncounted ones from 3.59); Sn has 4 to 6 S at 2.36–2.60 Å.
Volume 23.62 Å³/atom. Energy +7.4 meV/atom.
By those neighbours, the Gd polyhedra share corners and faces with one another and form sheets; the Tl polyhedra share corners, edges and faces with one another and form chains; the Sn polyhedra share corners and edges with one another and form chains. All the bonds between cations and anions together form a three-dimensional network.

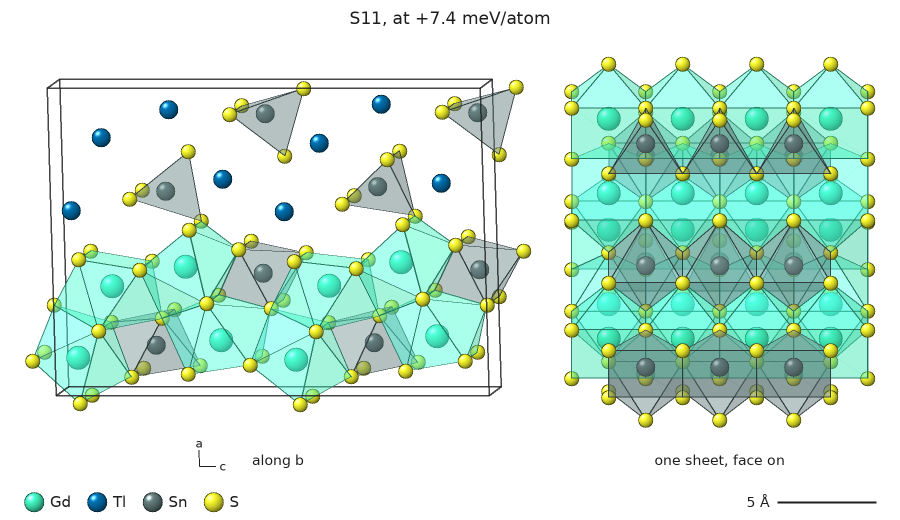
S11, at +7.4 meV/atom, seen along b (left) and as one sheet, face on (right), with its conventional cell outlined. Polyhedra are drawn round Gd and Sn, and the bonds of Tl are left out.

S12, with 56 atoms in the cell that was calculated:
Pm; a 19.173, b 3.782, c 19.669, α 90.0, β 109.8, γ 90.0
Gd 1b 0.010 0.500 0.417
Gd 1b 0.419 0.500 0.523
Gd 1b 0.051 0.500 0.223
Gd 1b 0.215 0.500 0.553
Gd 1b 0.512 0.500 0.919
Gd 1b 0.918 0.500 0.021
Gd 1b 0.555 0.500 0.726
Gd 1b 0.717 0.500 0.052
Tl 1b 0.787 0.500 0.699
Tl 1b 0.181 0.500 0.757
Tl 1b 0.771 0.500 0.458
Tl 1b 0.985 0.500 0.804
Tl 1b 0.273 0.500 0.211
Tl 1b 0.678 0.500 0.259
Tl 1b 0.277 0.500 0.938
Tl 1b 0.496 0.500 0.297
Sn 1a 0.947 0.000 0.585
Sn 1a 0.863 0.000 0.235
Sn 1a 0.595 0.000 0.482
Sn 1a 0.234 0.000 0.374
Sn 1a 0.445 0.000 0.091
Sn 1a 0.364 0.000 0.735
Sn 1a 0.096 0.000 0.975
Sn 1a 0.736 0.000 0.870
S 1a 0.229 0.000 0.663
S 1b 0.651 0.500 0.559
S 1a 0.919 0.000 0.457
S 1a 0.166 0.000 0.242
S 1a 0.102 0.000 0.509
S 1a 0.302 0.000 0.510
S 1a 0.965 0.000 0.934
S 1b 0.856 0.500 0.318
S 1b 0.888 0.500 0.156
S 1b 0.151 0.500 0.391
S 1a 0.116 0.000 0.862
S 1b 0.321 0.500 0.370
S 1a 0.829 0.000 0.596
S 1a 0.003 0.000 0.305
S 1b 0.023 0.500 0.647
S 1a 0.011 0.000 0.111
S 1a 0.730 0.000 0.161
S 1b 0.160 0.500 0.047
S 1a 0.420 0.000 0.963
S 1a 0.667 0.000 0.739
S 1a 0.602 0.000 0.009
S 1a 0.803 0.000 0.008
S 1a 0.463 0.000 0.437
S 1b 0.355 0.500 0.820
S 1b 0.384 0.500 0.657
S 1b 0.653 0.500 0.890
S 1a 0.627 0.000 0.377
S 1b 0.824 0.500 0.869
S 1b 0.366 0.500 0.100
S 1a 0.502 0.000 0.806
S 1a 0.548 0.000 0.195
S 1a 0.508 0.000 0.616
Gd has 8 S at 2.76–3.22 Å; Tl has 5 to 8 S at 2.95–3.66 Å (uncounted ones from 3.73); Sn has 4 or 6 S at 2.31–2.59 Å.
Volume 23.96 Å³/atom. Energy +7.7 meV/atom.
By those neighbours, the Gd polyhedra share corners and faces with one another and form sheets; the Tl polyhedra share corners, edges and faces with one another and form chains; the Sn polyhedra share corners and edges with one another and form chains. All the bonds between cations and anions together form a three-dimensional network.

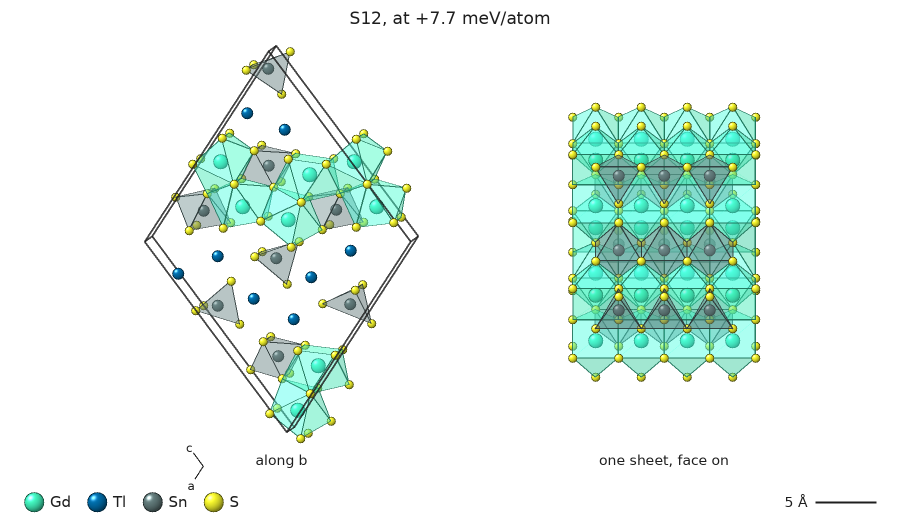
S12, at +7.7 meV/atom, seen along b (left) and as one sheet, face on (right), with its conventional cell outlined. Polyhedra are drawn round Gd and Sn, and the bonds of Tl are left out.

S13, with 56 atoms in the cell that was calculated:
Pm; a 19.073, b 3.781, c 19.658, α 90.0, β 109.8, γ 90.0
Gd 1b 0.426 0.500 0.028
Gd 1b 0.521 0.500 0.422
Gd 1b 0.225 0.500 0.061
Gd 1b 0.564 0.500 0.230
Gd 1b 0.925 0.500 0.529
Gd 1b 0.020 0.500 0.923
Gd 1b 0.724 0.500 0.561
Gd 1b 0.063 0.500 0.732
Tl 1b 0.698 0.500 0.780
Tl 1b 0.797 0.500 0.208
Tl 1b 0.492 0.500 0.809
Tl 1b 0.793 0.500 0.978
Tl 1b 0.188 0.500 0.278
Tl 1b 0.290 0.500 0.707
Tl 1b 0.137 0.500 0.529
Tl 1b 0.299 0.500 0.469
Sn 1a 0.604 0.000 0.982
Sn 1a 0.243 0.000 0.875
Sn 1a 0.463 0.000 0.596
Sn 1a 0.369 0.000 0.241
Sn 1a 0.021 0.000 0.355
Sn 1a 0.746 0.000 0.376
Sn 1a 0.970 0.000 0.090
Sn 1a 0.869 0.000 0.740
S 1a 0.677 0.000 0.245
S 1b 0.539 0.500 0.656
S 1a 0.472 0.000 0.941
S 1a 0.234 0.000 0.171
S 1a 0.519 0.000 0.119
S 1a 0.510 0.000 0.310
S 1a 0.928 0.000 0.961
S 1b 0.332 0.500 0.873
S 1b 0.160 0.500 0.892
S 1b 0.392 0.500 0.162
S 1a 0.853 0.000 0.107
S 1b 0.363 0.500 0.326
S 1a 0.621 0.000 0.868
S 1a 0.310 0.000 0.013
S 1b 0.665 0.500 0.056
S 1a 0.114 0.000 0.010
S 1a 0.175 0.000 0.743
S 1b 0.052 0.500 0.135
S 1a 0.998 0.000 0.466
S 1a 0.735 0.000 0.670
S 1a 0.017 0.000 0.621
S 1a 0.010 0.000 0.810
S 1a 0.431 0.000 0.467
S 1b 0.836 0.500 0.377
S 1b 0.662 0.500 0.395
S 1b 0.892 0.500 0.661
S 1a 0.344 0.000 0.606
S 1b 0.864 0.500 0.824
S 1b 0.975 0.500 0.275
S 1a 0.810 0.000 0.515
S 1a 0.153 0.000 0.407
S 1a 0.611 0.000 0.513
Gd has 8 S at 2.76–3.15 Å; Tl has 4 to 7 S at 2.98–3.43 Å; Sn has 4 or 6 S at 2.35–2.58 Å.
Volume 23.82 Å³/atom. Energy +7.8 meV/atom.
By those neighbours, the Gd polyhedra share corners and faces with one another and form sheets; the Tl polyhedra share corners, edges and faces with one another and form chains; the Sn polyhedra share corners and edges with one another and form chains. All the bonds between cations and anions together form a three-dimensional network.

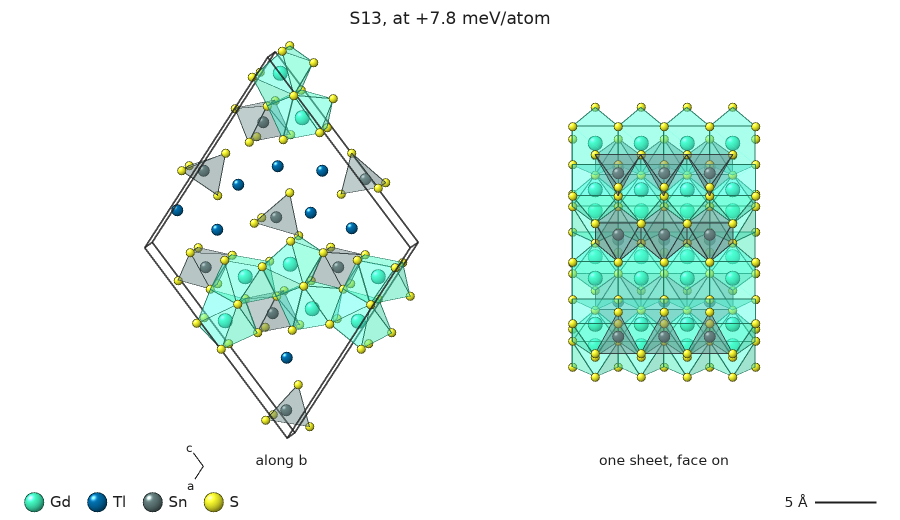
S13, at +7.8 meV/atom, seen along b (left) and as one sheet, face on (right), with its conventional cell outlined. Polyhedra are drawn round Gd and Sn, and the bonds of Tl are left out.

S14, with 56 atoms in the cell that was calculated:
P1; a 3.796, b 11.170, c 31.312, α 90.8, β 90.0, γ 90.0
Gd 0.532 0.572 0.699
Gd 0.532 0.068 0.546
Gd 0.532 0.729 0.581
Gd 0.532 0.232 0.665
Gd 0.530 0.556 0.202
Gd 0.530 0.049 0.051
Gd 0.530 0.708 0.082
Gd 0.530 0.215 0.168
Tl 0.022 0.238 0.909
Tl 0.533 0.045 0.789
Tl 0.531 0.760 0.840
Tl 0.529 0.507 0.954
Tl 0.531 0.229 0.398
Tl 0.530 0.017 0.291
Tl 0.530 0.727 0.349
Tl 0.532 0.522 0.457
Sn 0.031 0.463 0.816
Sn 0.032 0.905 0.683
Sn 0.031 0.917 0.938
Sn 0.032 0.399 0.564
Sn 0.030 0.416 0.308
Sn 0.030 0.886 0.185
Sn 0.031 0.921 0.439
Sn 0.030 0.384 0.064
S 0.032 0.109 0.714
S 0.531 0.784 0.946
S 0.032 0.621 0.766
S 0.032 0.602 0.532
S 0.032 0.389 0.700
S 0.032 0.194 0.598
S 0.030 0.088 0.984
S 0.532 0.826 0.728
S 0.532 0.964 0.632
S 0.532 0.460 0.615
S 0.033 0.009 0.871
S 0.532 0.315 0.517
S 0.030 0.578 0.879
S 0.032 0.696 0.647
S 0.530 0.325 0.813
S 0.032 0.887 0.548
S 0.030 0.090 0.216
S 0.531 0.793 0.456
S 0.030 0.600 0.271
S 0.030 0.584 0.032
S 0.030 0.376 0.200
S 0.030 0.178 0.102
S 0.032 0.107 0.477
S 0.530 0.805 0.231
S 0.530 0.943 0.134
S 0.530 0.447 0.116
S 0.030 0.949 0.365
S 0.530 0.296 0.020
S 0.031 0.450 0.383
S 0.030 0.678 0.149
S 0.530 0.288 0.292
S 0.030 0.866 0.049
Gd has 8 S at 2.77–3.21 Å; Tl has 2 to 8 S at 2.81–3.79 Å (uncounted ones from 3.68); Sn has 4 or 6 S at 2.35–2.59 Å.
Volume 23.71 Å³/atom. Energy +8.0 meV/atom.
By those neighbours, the Gd polyhedra share corners and faces with one another and form sheets; the Tl polyhedra share corners, edges and faces with one another and form chains and sheets; the Sn polyhedra share corners and edges with one another and form chains. All the bonds between cations and anions together form a three-dimensional network.

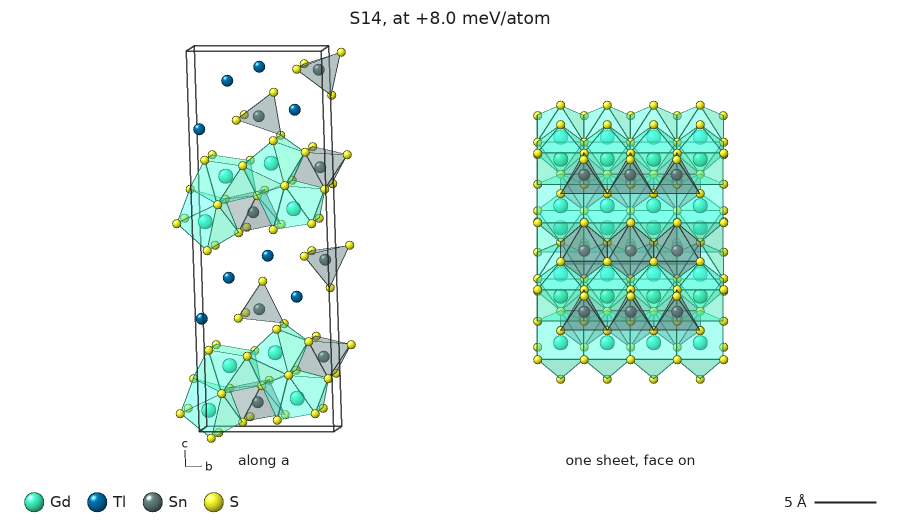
S14, at +8.0 meV/atom, seen along a (left) and as one sheet, face on (right), with its conventional cell outlined. Polyhedra are drawn round Gd and Sn, and the bonds of Tl are left out.

S15, with 56 atoms in the cell that was calculated:
Pm; a 11.130, b 3.793, c 31.433, α 90.0, β 90.4, γ 90.0
Gd 1b 0.415 0.500 0.924
Gd 1b 0.928 0.500 0.577
Gd 1b 0.268 0.500 0.543
Gd 1b 0.752 0.500 0.961
Gd 1b 0.423 0.500 0.423
Gd 1b 0.918 0.500 0.080
Gd 1b 0.257 0.500 0.043
Gd 1b 0.765 0.500 0.458
Tl 1a 0.540 0.000 0.670
Tl 1b 0.908 0.500 0.839
Tl 1b 0.189 0.500 0.794
Tl 1b 0.787 0.500 0.727
Tl 1b 0.460 0.500 0.167
Tl 1b 0.963 0.500 0.335
Tl 1b 0.251 0.500 0.276
Tl 1b 0.750 0.500 0.226
Sn 1a 0.517 0.000 0.801
Sn 1a 0.083 0.000 0.943
Sn 1a 0.077 0.000 0.683
Sn 1a 0.592 0.000 0.558
Sn 1a 0.562 0.000 0.316
Sn 1a 0.093 0.000 0.441
Sn 1a 0.060 0.000 0.186
Sn 1a 0.585 0.000 0.062
S 1a 0.877 0.000 0.914
S 1b 0.211 0.500 0.674
S 1a 0.371 0.000 0.856
S 1a 0.393 0.000 0.592
S 1a 0.597 0.000 0.925
S 1a 0.800 0.000 0.525
S 1a 0.892 0.000 0.644
S 1b 0.162 0.500 0.897
S 1b 0.025 0.500 0.994
S 1b 0.534 0.500 0.508
S 1a 0.997 0.000 0.753
S 1b 0.675 0.500 0.607
S 1b 0.456 0.500 0.756
S 1a 0.292 0.000 0.977
S 1a 0.726 0.000 0.803
S 1a 0.111 0.000 0.575
S 1a 0.888 0.000 0.410
S 1b 0.189 0.500 0.171
S 1a 0.379 0.000 0.354
S 1a 0.382 0.000 0.092
S 1a 0.605 0.000 0.425
S 1a 0.792 0.000 0.027
S 1a 0.876 0.000 0.148
S 1b 0.175 0.500 0.395
S 1b 0.032 0.500 0.492
S 1b 0.525 0.500 0.010
S 1a 0.025 0.000 0.260
S 1b 0.669 0.500 0.108
S 1a 0.525 0.000 0.242
S 1a 0.301 0.000 0.476
S 1b 0.692 0.500 0.332
S 1a 0.099 0.000 0.077
Gd has 8 S at 2.77–3.19 Å; Tl has 5 to 7 S at 2.94–3.75 Å (uncounted ones from 3.78); Sn has 4 or 6 S at 2.32–2.59 Å.
Volume 23.70 Å³/atom. Energy +8.3 meV/atom.
By those neighbours, the Gd polyhedra share corners and faces with one another and form sheets; the Tl polyhedra share corners, edges and faces with one another and form chains and sheets; the Sn polyhedra share corners and edges with one another and form chains. All the bonds between cations and anions together form a three-dimensional network.

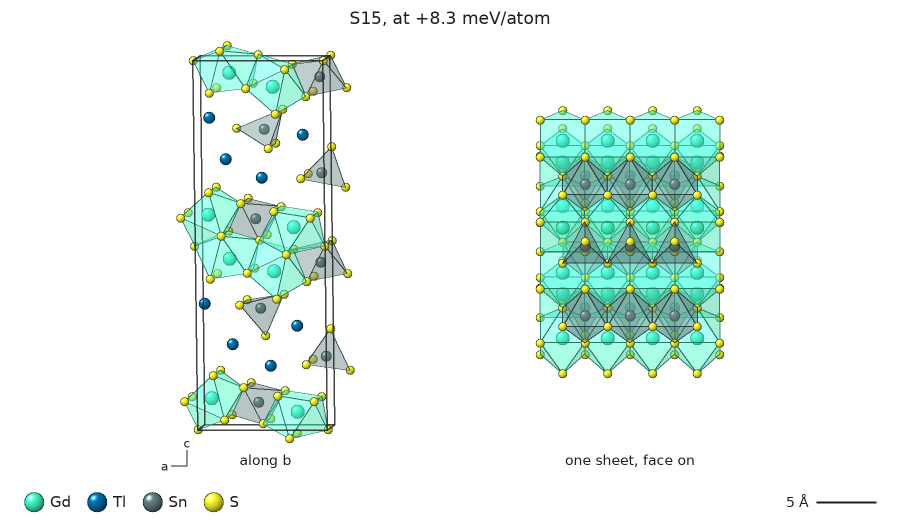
S15, at +8.3 meV/atom, seen along b (left) and as one sheet, face on (right), with its conventional cell outlined. Polyhedra are drawn round Gd and Sn, and the bonds of Tl are left out.

S16, with 28 atoms in the cell that was calculated:
P1; a 3.786, b 11.178, c 15.733, α 88.4, β 89.9, γ 89.9
Gd 0.469 0.564 0.600
Gd 0.466 0.053 0.900
Gd 0.468 0.713 0.837
Gd 0.468 0.223 0.666
Tl 0.995 0.235 0.182
Tl 0.468 0.040 0.421
Tl 0.468 0.756 0.320
Tl 0.471 0.506 0.093
Sn 0.972 0.458 0.368
Sn 0.968 0.895 0.633
Sn 0.966 0.916 0.123
Sn 0.967 0.387 0.872
S 0.968 0.101 0.569
S 0.467 0.783 0.107
S 0.970 0.615 0.467
S 0.967 0.586 0.936
S 0.969 0.382 0.598
S 0.967 0.184 0.798
S 0.965 0.090 0.033
S 0.469 0.818 0.541
S 0.468 0.952 0.734
S 0.467 0.451 0.769
S 0.967 0.005 0.257
S 0.466 0.298 0.961
S 0.970 0.575 0.241
S 0.968 0.686 0.703
S 0.473 0.320 0.374
S 0.967 0.870 0.902
Gd has 8 S at 2.78–3.19 Å; Tl has 2 to 8 S at 2.81–3.57 Å (uncounted ones from 3.66); Sn has 4 or 6 S at 2.35–2.58 Å.
Volume 23.77 Å³/atom. Energy +8.7 meV/atom.
By those neighbours, the Gd polyhedra share corners and faces with one another and form sheets; the Tl polyhedra share corners, edges and faces with one another and form chains; the Sn polyhedra share corners and edges with one another and form chains. All the bonds between cations and anions together form a three-dimensional network.

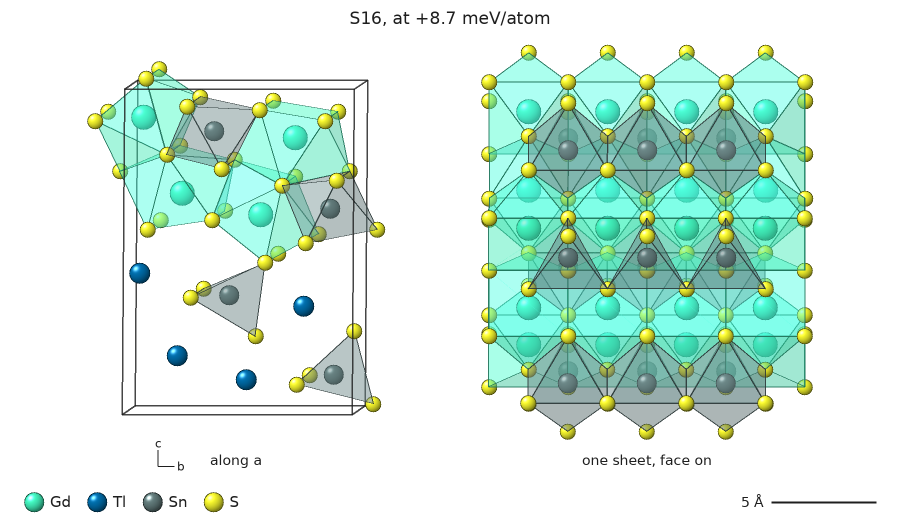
S16, at +8.7 meV/atom, seen along a (left) and as one sheet, face on (right), with its conventional cell outlined. Polyhedra are drawn round Gd and Sn, and the bonds of Tl are left out.

S17, with 56 atoms in the cell that was calculated:
P1; a 3.791, b 11.168, c 31.620, α 90.9, β 90.0, γ 90.0
Gd 0.026 0.590 0.074
Gd 0.024 0.060 0.425
Gd 0.024 0.724 0.460
Gd 0.026 0.252 0.037
Gd 0.025 0.568 0.579
Gd 0.025 0.084 0.920
Gd 0.025 0.746 0.955
Gd 0.025 0.227 0.544
Tl 0.023 0.522 0.342
Tl 0.026 0.100 0.160
Tl 0.027 0.819 0.203
Tl 0.027 0.225 0.273
Tl 0.024 0.540 0.833
Tl 0.025 0.031 0.666
Tl 0.025 0.745 0.725
Tl 0.024 0.247 0.774
Sn 0.528 0.489 0.195
Sn 0.526 0.922 0.056
Sn 0.524 0.932 0.315
Sn 0.524 0.392 0.444
Sn 0.525 0.432 0.685
Sn 0.525 0.899 0.561
Sn 0.525 0.938 0.814
Sn 0.525 0.417 0.938
S 0.526 0.129 0.085
S 0.025 0.798 0.322
S 0.527 0.635 0.141
S 0.524 0.595 0.412
S 0.526 0.408 0.073
S 0.525 0.187 0.478
S 0.524 0.104 0.359
S 0.026 0.844 0.101
S 0.026 0.979 0.005
S 0.025 0.458 0.494
S 0.526 0.014 0.246
S 0.024 0.311 0.398
S 0.028 0.554 0.239
S 0.526 0.712 0.021
S 0.527 0.281 0.196
S 0.524 0.878 0.427
S 0.525 0.104 0.592
S 0.025 0.810 0.830
S 0.525 0.614 0.647
S 0.525 0.619 0.907
S 0.525 0.388 0.577
S 0.525 0.211 0.971
S 0.525 0.123 0.852
S 0.025 0.818 0.607
S 0.025 0.955 0.510
S 0.025 0.478 0.989
S 0.525 0.969 0.740
S 0.025 0.332 0.892
S 0.524 0.470 0.758
S 0.525 0.690 0.526
S 0.025 0.303 0.669
S 0.525 0.903 0.922
Gd has 8 S at 2.77–3.20 Å; Tl has 5 to 7 S at 2.98–3.80 Å (uncounted ones from 3.82); Sn has 4 or 6 S at 2.33–2.57 Å.
Volume 23.90 Å³/atom. Energy +8.9 meV/atom.
By those neighbours, the Gd polyhedra share corners and faces with one another and form sheets; the Tl polyhedra share corners, edges and faces with one another and form chains and sheets; the Sn polyhedra share corners and edges with one another and form chains. All the bonds between cations and anions together form a three-dimensional network.

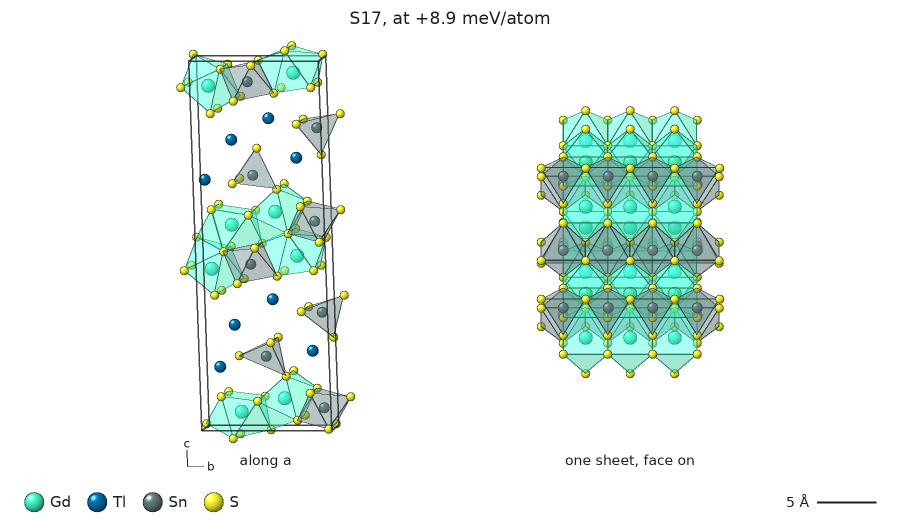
S17, at +8.9 meV/atom, seen along a (left) and as one sheet, face on (right), with its conventional cell outlined. Polyhedra are drawn round Gd and Sn, and the bonds of Tl are left out.

S18, with 28 atoms in the cell that was calculated:
Pm; a 11.109, b 3.782, c 15.823, α 90.0, β 90.7, γ 90.0
Gd 1b 0.552 0.500 0.853
Gd 1b 0.059 0.500 0.163
Gd 1b 0.721 0.500 0.088
Gd 1b 0.214 0.500 0.924
Tl 1b 0.692 0.500 0.554
Tl 1a 0.944 0.000 0.670
Tl 1b 0.567 0.500 0.331
Tl 1b 0.288 0.500 0.421
Sn 1a 0.402 0.000 0.642
Sn 1a 0.890 0.000 0.890
Sn 1a 0.959 0.000 0.407
Sn 1a 0.390 0.000 0.125
S 1a 0.089 0.000 0.826
S 1a 0.750 0.000 0.403
S 1a 0.587 0.000 0.720
S 1a 0.598 0.000 0.183
S 1a 0.370 0.000 0.858
S 1a 0.181 0.000 0.057
S 1a 0.105 0.000 0.298
S 1b 0.807 0.500 0.794
S 1b 0.948 0.500 0.992
S 1b 0.449 0.500 0.023
S 1b 0.021 0.500 0.497
S 1b 0.313 0.500 0.217
S 1a 0.481 0.000 0.503
S 1a 0.682 0.000 0.955
S 1b 0.267 0.500 0.660
S 1a 0.877 0.000 0.160
Gd has 8 S at 2.77–3.17 Å; Tl has 5 to 7 S at 2.93–3.45 Å; Sn has 4 or 6 S at 2.32–2.59 Å.
Volume 23.74 Å³/atom. Energy +9.2 meV/atom.
By those neighbours, the Gd polyhedra share corners and faces with one another and form sheets; the Tl polyhedra share corners, edges and faces with one another and form chains; the Sn polyhedra share corners and edges with one another and form chains. All the bonds between cations and anions together form a three-dimensional network.

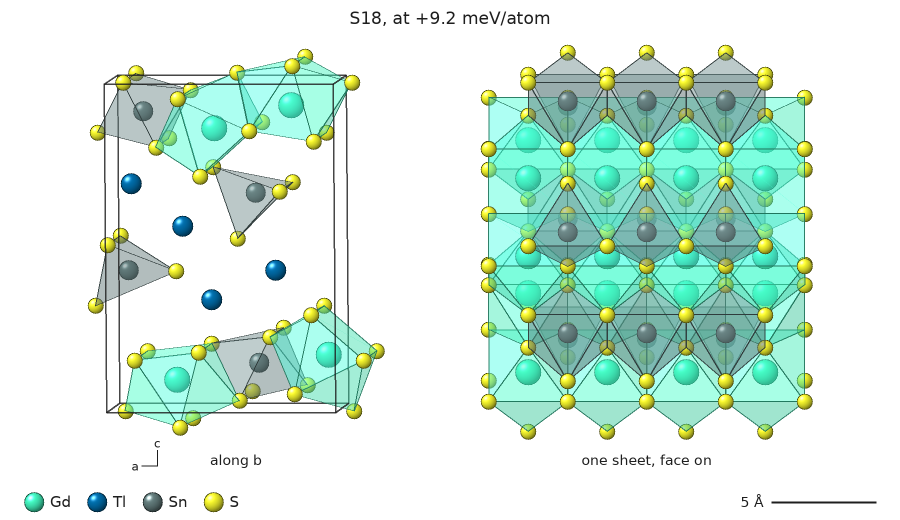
S18, at +9.2 meV/atom, seen along b (left) and as one sheet, face on (right), with its conventional cell outlined. Polyhedra are drawn round Gd and Sn, and the bonds of Tl are left out.

S19, with 28 atoms in the cell that was calculated:
Cmc21; a 3.779, b 31.526, c 11.087, α 90.0, β 90.0, γ 90.0
Gd 4a 0.000 0.576 0.936
Gd 4a 0.500 0.957 0.779
Tl 4a 0.000 0.721 0.799
Tl 4a 0.500 0.673 0.547
Sn 4a 0.500 0.683 0.082
Sn 4a 0.500 0.559 0.602
S 4a 0.500 0.591 0.401
S 4a 0.500 0.822 0.719
S 4a 0.500 0.643 0.899
S 4a 0.500 0.576 0.120
S 4a 0.000 0.976 0.311
S 4a 0.000 0.606 0.686
S 4a 0.000 0.508 0.544
S 4a 0.000 0.749 0.483
Gd has 8 S at 2.78–3.14 Å; Tl has 4 or 5 S at 2.94–3.28 Å; Sn has 4 or 6 S at 2.39–2.57 Å.
Volume 23.59 Å³/atom. Energy +9.3 meV/atom.
By those neighbours, the Gd polyhedra share corners and faces with one another and form sheets; the Tl polyhedra share corners and edges with one another and form chains; the Sn polyhedra share corners and edges with one another and form chains. All the bonds between cations and anions together form a three-dimensional network.

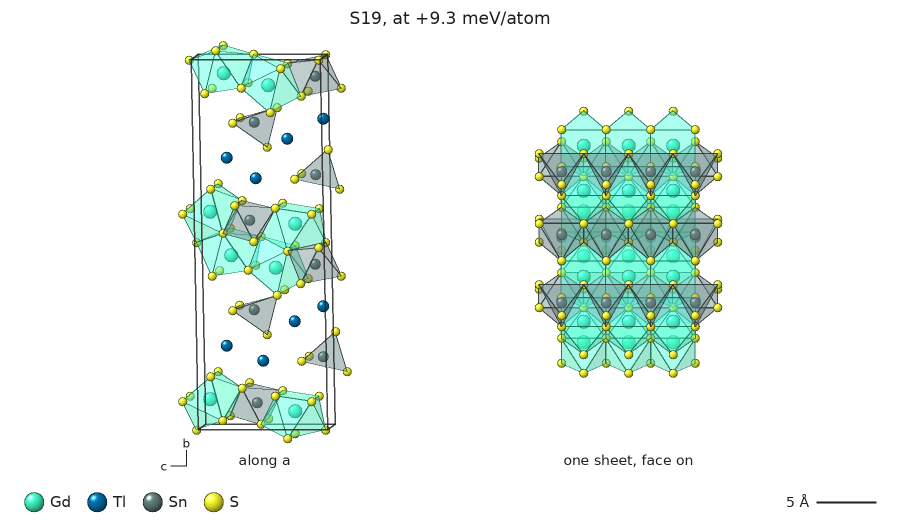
S19, at +9.3 meV/atom, seen along a (left) and as one sheet, face on (right), with its conventional cell outlined. Polyhedra are drawn round Gd and Sn, and the bonds of Tl are left out.

The lowest state's formation energy from the elements is -1.169 eV per atom. It lies at +2.3 meV/atom against the lowest mixture of the competing phases that were tried. At 0 K in this potential, GdTlSnS4 is unstable against decomposition into Gd2SnS5 and Tl2SnS3. In this potential, at 100, 200, 300, 450, 600, 750 and 900 K GdTlSnS4 is within 5 meV/atom of Gd2SnS5 and Tl2SnS3, which is taken as too close to call.
